# The orderings of TiMn2Se4O2 on framework F3

The nominal charges in TiMn2Se4O2 are Ti +4, Mn +4, Se -2 and O -2. This lists ways in which its elements can be arranged on one framework, each relaxed, atoms and cell together. These energies come from a learned interatomic potential, not from DFT, and are for static structures at zero pressure.

Framework F3 was taken from state S7. In its cell of 54 atoms, Ti and Mn share sites, which gives 18564 arrangements. With the shared sites taken as alike it has space group P1, and 1 symmetry operations map the cell on itself. 643 distinct ones were relaxed. A lattice cluster expansion proposed most of them, by importance sampling, but every energy is the potential's own. In 17 the atoms left the framework as they relaxed.

The mean cell, in Å and degrees: a 5.189, b 6.908, c 27.409, α 93.7, β 90.1, γ 90.1
Its other atoms, in fractional coordinates:
Se 0.295 0.157 0.721
Se 0.694 0.005 0.943
Se 0.640 0.940 0.737
Se 0.175 0.655 0.723
Se 0.330 0.208 0.930
Se 0.806 0.501 0.944
Se 0.818 0.439 0.733
Se 0.157 0.716 0.927
Se 0.309 0.811 0.385
Se 0.784 0.629 0.610
Se 0.659 0.594 0.400
Se 0.201 0.315 0.387
Se 0.331 0.893 0.601
Se 0.682 0.130 0.612
Se 0.838 0.100 0.399
Se 0.135 0.397 0.597
Se 0.303 0.485 0.052
Se 0.700 0.328 0.275
Se 0.660 0.270 0.070
Se 0.197 0.983 0.053
Se 0.332 0.540 0.262
Se 0.803 0.831 0.277
Se 0.830 0.774 0.066
Se 0.157 0.045 0.261
O 0.155 0.959 0.823
O 0.651 0.702 0.842
O 0.675 0.215 0.837
O 0.173 0.434 0.828
O 0.179 0.619 0.491
O 0.677 0.367 0.506
O 0.190 0.107 0.493
O 0.695 0.868 0.502
O 0.163 0.289 0.155
O 0.658 0.031 0.174
O 0.684 0.547 0.169
O 0.182 0.767 0.160
The shared sites:
1 0.502 0.457 0.863
2 0.509 0.966 0.847
3 0.494 0.741 0.996
4 0.980 0.924 0.667
5 0.001 0.197 0.801
6 0.013 0.690 0.819
7 0.538 0.115 0.519
8 0.525 0.627 0.523
9 0.475 0.431 0.664
10 0.995 0.572 0.332
11 0.026 0.856 0.469
12 0.031 0.359 0.483
13 0.511 0.789 0.195
14 0.518 0.297 0.180
15 0.496 0.074 0.331
16 0.993 0.243 0.000
17 0.010 0.529 0.134
18 0.015 0.020 0.149

Each line gives the elements on the shared sites in that order, the space group before relaxing if it isn't P1, the number of arrangements that symmetry makes the same as this one, the relaxed volume in Å³/atom, and the energy in meV per atom above the lowest state of TiMn2Se4O2 that the search found. These are the 100 lowest of the 643, in no order.

Mn Ti Mn Mn Mn Ti Ti Mn Mn Mn Mn Ti Ti Mn Mn Mn Ti Mn, ×1, 18.11, +18.2
Ti Ti Mn Mn Mn Mn Mn Ti Mn Mn Ti Mn Ti Mn Mn Mn Ti Mn, ×1, 18.01, +18.6
Ti Mn Mn Mn Mn Ti Ti Mn Mn Mn Ti Mn Ti Mn Mn Mn Ti Mn, ×1, 18.06, +11.9
Mn Ti Mn Mn Mn Ti Ti Mn Mn Mn Ti Mn Ti Mn Mn Mn Mn Ti, ×1, 18.14, +21.7
Ti Mn Mn Mn Mn Ti Ti Mn Mn Mn Mn Ti Ti Mn Mn Mn Mn Ti, ×1, 18.10, +19.9
Ti Mn Mn Mn Ti Mn Ti Mn Mn Mn Mn Ti Ti Ti Mn Mn Mn Mn, ×1, 18.03, +19.3
Ti Mn Mn Mn Mn Ti Ti Ti Mn Mn Mn Mn Ti Mn Mn Mn Ti Mn, ×1, 18.05, +22.8
Ti Mn Mn Mn Ti Mn Mn Mn Mn Mn Ti Ti Ti Mn Mn Mn Mn Ti, ×1, 18.04, +20.2
Mn Ti Mn Mn Ti Mn Mn Mn Mn Mn Ti Ti Ti Mn Mn Mn Ti Mn, ×1, 18.04, +21.2
Ti Mn Mn Mn Ti Mn Mn Ti Mn Mn Ti Mn Ti Mn Mn Mn Ti Mn, ×1, 18.01, +6.4
Mn Ti Mn Mn Ti Mn Mn Ti Mn Mn Mn Ti Ti Mn Mn Mn Ti Mn, ×1, 18.07, +19.2
Mn Mn Mn Mn Ti Ti Ti Mn Mn Mn Mn Ti Ti Mn Mn Mn Ti Mn, ×1, 18.04, +19.2
Ti Mn Mn Mn Ti Mn Mn Ti Mn Mn Mn Ti Ti Mn Mn Mn Mn Ti, ×1, 18.07, +18.6
Mn Ti Mn Mn Ti Mn Mn Ti Mn Mn Ti Mn Ti Mn Mn Mn Mn Ti, ×1, 18.07, +19.1
Ti Mn Mn Mn Ti Mn Ti Ti Mn Mn Mn Mn Ti Mn Mn Mn Mn Ti, ×1, 18.05, +22.0
Mn Ti Mn Mn Ti Mn Ti Ti Mn Mn Mn Mn Ti Mn Mn Mn Ti Mn, ×1, 18.06, +22.0
Ti Mn Mn Mn Ti Mn Ti Mn Mn Mn Mn Ti Ti Mn Mn Mn Ti Mn, ×1, 18.04, +7.5
Mn Mn Mn Mn Ti Ti Mn Ti Mn Mn Ti Mn Ti Mn Mn Mn Ti Mn, ×1, 18.01, +18.8
Mn Ti Mn Mn Ti Mn Ti Mn Mn Mn Ti Mn Ti Mn Mn Mn Ti Mn, ×1, 18.07, +11.6
Ti Mn Mn Mn Ti Mn Ti Mn Mn Mn Ti Mn Ti Mn Mn Mn Mn Ti, ×1, 18.06, +11.3
Mn Ti Mn Mn Ti Mn Ti Mn Mn Mn Mn Ti Ti Mn Mn Mn Mn Ti, ×1, 18.09, +19.9
Mn Ti Mn Mn Mn Ti Mn Ti Mn Mn Ti Mn Ti Mn Mn Mn Ti Mn, ×1, 18.08, +17.3
Ti Mn Mn Mn Mn Ti Mn Ti Mn Mn Mn Ti Ti Mn Mn Mn Ti Mn, ×1, 18.07, +19.1
Ti Ti Mn Mn Mn Mn Ti Mn Mn Mn Mn Ti Ti Mn Mn Mn Ti Mn, ×1, 18.03, +19.6
Ti Mn Mn Mn Mn Ti Mn Ti Mn Mn Ti Mn Ti Mn Mn Mn Mn Ti, ×1, 18.07, +19.3
Ti Ti Mn Mn Mn Mn Ti Mn Mn Mn Ti Mn Ti Mn Mn Mn Mn Ti, ×1, 18.06, +23.3
Ti Mn Mn Mn Ti Mn Mn Ti Mn Mn Ti Mn Ti Ti Mn Mn Mn Mn, ×1, 18.01, +18.1
Ti Mn Mn Mn Mn Ti Mn Mn Mn Mn Ti Ti Ti Mn Mn Mn Ti Mn, ×1, 18.04, +20.7
Mn Ti Mn Mn Ti Mn Ti Mn Mn Mn Mn Ti Ti Mn Mn Mn Ti Mn, ×1, 18.07, +14.0
Mn Mn Mn Mn Ti Ti Mn Ti Mn Mn Mn Ti Ti Mn Mn Mn Ti Mn, ×1, 18.04, +24.3
Ti Mn Mn Mn Ti Mn Ti Mn Mn Mn Ti Mn Ti Mn Mn Mn Ti Mn, ×1, 18.03, +4.8
Mn Ti Mn Mn Ti Mn Ti Mn Mn Mn Ti Mn Ti Mn Mn Mn Mn Ti, ×1, 18.09, +17.5
Mn Mn Mn Mn Ti Ti Mn Ti Mn Mn Ti Mn Ti Mn Mn Mn Mn Ti, ×1, 18.04, +24.4
Ti Mn Mn Mn Ti Mn Ti Mn Mn Mn Mn Ti Ti Mn Mn Mn Mn Ti, ×1, 18.07, +13.8
Ti Mn Mn Mn Mn Ti Ti Mn Mn Mn Mn Ti Ti Ti Mn Mn Mn Mn, ×1, 18.06, +25.6
Mn Mn Mn Mn Ti Ti Mn Mn Mn Mn Ti Ti Ti Mn Mn Mn Ti Mn, ×1, 18.00, +25.9
Ti Mn Mn Mn Ti Mn Ti Ti Mn Mn Mn Mn Ti Mn Mn Mn Ti Mn, ×1, 18.02, +15.6
Ti Mn Mn Mn Mn Ti Mn Mn Mn Mn Ti Ti Ti Mn Mn Mn Mn Ti, ×1, 18.07, +26.5
Mn Ti Mn Mn Ti Mn Mn Ti Mn Mn Ti Mn Ti Ti Mn Mn Mn Mn, ×1, 18.04, +24.2
Ti Ti Mn Mn Mn Mn Ti Ti Mn Mn Mn Mn Ti Mn Mn Mn Ti Mn, ×1, 18.03, +27.0
Ti Mn Mn Mn Ti Mn Mn Ti Mn Mn Mn Ti Ti Ti Mn Mn Mn Mn, ×1, 18.03, +23.6
Mn Ti Mn Mn Mn Ti Mn Mn Mn Mn Ti Ti Ti Mn Mn Mn Ti Mn, ×1, 18.07, +25.0
Ti Ti Mn Mn Mn Mn Ti Mn Mn Mn Ti Mn Ti Mn Mn Mn Ti Mn, ×1, 18.03, +17.2
Ti Mn Mn Mn Mn Ti Mn Ti Mn Mn Ti Mn Ti Mn Mn Mn Ti Mn, ×1, 18.04, +13.1
Ti Mn Mn Mn Mn Ti Mn Ti Mn Mn Mn Ti Ti Mn Mn Mn Mn Ti, ×1, 18.10, +24.9
Mn Ti Mn Mn Ti Mn Ti Mn Mn Mn Mn Ti Ti Ti Mn Mn Mn Mn, ×1, 18.06, +25.1
Ti Mn Mn Mn Ti Mn Ti Mn Mn Mn Ti Mn Ti Ti Mn Mn Mn Mn, ×1, 18.03, +16.7
Mn Ti Mn Mn Mn Ti Ti Ti Mn Mn Mn Mn Ti Mn Mn Mn Ti Mn, ×1, 18.09, +26.1
Ti Mn Mn Mn Mn Ti Ti Mn Mn Mn Mn Ti Ti Mn Mn Mn Ti Mn, ×1, 18.07, +13.8
Ti Ti Mn Mn Mn Mn Mn Ti Mn Mn Mn Ti Ti Mn Mn Mn Ti Mn, ×1, 18.03, +24.8
Mn Ti Mn Mn Mn Ti Ti Mn Mn Mn Ti Mn Ti Mn Mn Mn Ti Mn, ×1, 18.11, +16.1
Ti Mn Mn Mn Mn Ti Ti Mn Mn Mn Ti Mn Ti Mn Mn Mn Mn Ti, ×1, 18.09, +18.1
Ti Ti Mn Mn Mn Mn Mn Ti Mn Mn Ti Mn Ti Mn Mn Mn Mn Ti, ×1, 18.04, +24.7
Mn Ti Mn Mn Mn Ti Ti Mn Mn Mn Mn Ti Ti Mn Mn Mn Mn Ti, ×1, 18.18, +26.4
Mn Mn Mn Mn Ti Ti Ti Mn Mn Mn Ti Mn Ti Mn Mn Mn Ti Mn, ×1, 18.03, +17.4
Mn Ti Mn Mn Ti Mn Mn Ti Mn Mn Ti Mn Ti Mn Mn Mn Ti Mn, ×1, 18.04, +13.3
Ti Mn Mn Mn Ti Mn Mn Ti Mn Mn Mn Ti Ti Mn Mn Mn Ti Mn, ×1, 18.03, +12.5
Mn Mn Mn Mn Ti Ti Ti Mn Mn Mn Mn Ti Ti Mn Mn Mn Mn Ti, ×1, 18.07, +24.8
Ti Mn Mn Mn Ti Mn Mn Ti Mn Mn Ti Mn Ti Mn Mn Mn Mn Ti, ×1, 18.05, +12.7
Ti Mn Mn Mn Ti Mn Mn Mn Mn Mn Ti Ti Ti Mn Mn Mn Ti Mn, ×1, 18.01, +14.1
Ti Mn Mn Mn Ti Mn Mn Ti Mn Mn Ti Mn Mn Ti Mn Mn Mn Ti, ×1, 18.07, +16.8
Ti Mn Mn Mn Ti Mn Mn Ti Mn Mn Mn Ti Mn Ti Mn Mn Ti Mn, ×1, 18.07, +18.4
Mn Ti Mn Mn Ti Mn Mn Ti Mn Mn Ti Mn Mn Ti Mn Mn Ti Mn, ×1, 18.07, +19.6
Mn Mn Mn Mn Ti Ti Ti Mn Mn Mn Ti Mn Mn Ti Mn Mn Ti Mn, ×1, 18.05, +24.1
Ti Mn Mn Mn Ti Mn Mn Mn Mn Mn Ti Ti Mn Ti Mn Mn Ti Mn, ×1, 18.04, +20.4
Ti Mn Mn Mn Ti Mn Ti Mn Mn Mn Mn Ti Mn Mn Mn Mn Ti Ti, ×1, 18.04, +18.9
Ti Mn Mn Mn Mn Ti Ti Mn Mn Mn Ti Mn Mn Ti Mn Mn Mn Ti, ×1, 18.13, +22.3
Mn Ti Mn Mn Mn Ti Ti Mn Mn Mn Ti Mn Mn Ti Mn Mn Ti Mn, ×1, 18.14, +22.4
Ti Mn Mn Mn Mn Ti Ti Mn Mn Mn Mn Ti Mn Ti Mn Mn Ti Mn, ×1, 18.09, +19.9
Ti Mn Mn Mn Ti Mn Mn Ti Mn Mn Ti Mn Mn Mn Mn Mn Ti Ti, ×1, 18.01, +18.5
Mn Ti Mn Mn Mn Ti Mn Ti Mn Mn Ti Mn Mn Ti Mn Mn Mn Ti, ×1, 18.15, +26.1
Ti Mn Mn Mn Mn Ti Mn Ti Mn Mn Ti Mn Mn Ti Mn Mn Ti Mn, ×1, 18.07, +19.6
Ti Ti Mn Mn Mn Mn Ti Mn Mn Mn Ti Mn Mn Ti Mn Mn Ti Mn, ×1, 18.06, +23.4
Ti Mn Mn Mn Ti Mn Ti Mn Mn Mn Mn Ti Mn Ti Mn Mn Mn Ti, ×1, 18.14, +19.7
Mn Ti Mn Mn Ti Mn Ti Mn Mn Mn Ti Mn Mn Ti Mn Mn Mn Ti, ×1, 18.13, +21.5
Ti Mn Mn Mn Ti Mn Ti Mn Mn Mn Ti Mn Mn Ti Mn Mn Ti Mn, ×1, 18.06, +11.5
Mn Ti Mn Mn Ti Mn Ti Mn Mn Mn Mn Ti Mn Ti Mn Mn Ti Mn, ×1, 18.09, +19.9
Ti Mn Mn Mn Ti Mn Ti Ti Mn Mn Mn Mn Mn Ti Mn Mn Ti Mn, ×1, 18.05, +21.4
Ti Mn Mn Mn Mn Ti Ti Mn Mn Mn Ti Mn Mn Mn Mn Mn Ti Ti, ×1, 18.06, +23.6
Ti Ti Mn Mn Mn Mn Ti Mn Mn Mn Ti Mn Mn Ti Mn Mn Mn Ti, ×1, 18.10, +26.9
Ti Mn Mn Mn Mn Ti Mn Ti Mn Mn Ti Mn Mn Ti Mn Mn Mn Ti, ×1, 18.11, +23.1
Ti Ti Mn Mn Mn Mn Ti Mn Mn Mn Mn Ti Mn Ti Mn Mn Ti Mn, ×1, 18.06, +25.2
Ti Mn Mn Mn Mn Ti Mn Ti Mn Mn Mn Ti Mn Ti Mn Mn Ti Mn, ×1, 18.10, +24.9
Mn Ti Mn Mn Mn Ti Mn Ti Mn Mn Ti Mn Mn Ti Mn Mn Ti Mn, ×1, 18.11, +23.5
Ti Mn Mn Mn Mn Ti Mn Mn Mn Mn Ti Ti Mn Ti Mn Mn Ti Mn, ×1, 18.07, +26.9
Ti Mn Mn Mn Ti Mn Mn Ti Mn Mn Mn Ti Mn Mn Mn Mn Ti Ti, ×1, 18.03, +23.9
Ti Mn Mn Mn Ti Mn Ti Ti Mn Mn Mn Mn Mn Ti Mn Mn Mn Ti, ×1, 18.09, +25.4
Ti Mn Mn Mn Ti Mn Ti Mn Mn Mn Ti Mn Mn Ti Mn Mn Mn Ti, ×1, 18.10, +15.7
Mn Ti Mn Mn Ti Mn Ti Mn Mn Mn Ti Mn Mn Ti Mn Mn Ti Mn, ×1, 18.10, +18.0
Mn Mn Mn Mn Ti Ti Mn Ti Mn Mn Ti Mn Mn Ti Mn Mn Ti Mn, ×1, 18.03, +25.3
Ti Mn Mn Mn Ti Mn Ti Mn Mn Mn Mn Ti Mn Ti Mn Mn Ti Mn, ×1, 18.06, +13.6
Mn Ti Mn Mn Ti Mn Mn Ti Mn Mn Ti Mn Mn Ti Mn Mn Mn Ti, ×1, 18.11, +22.8
Ti Mn Mn Mn Ti Mn Mn Ti Mn Mn Mn Ti Mn Ti Mn Mn Mn Ti, ×1, 18.11, +21.9
Mn Mn Mn Mn Ti Ti Ti Mn Mn Mn Mn Ti Mn Ti Mn Mn Ti Mn, ×1, 18.06, +25.2
Ti Mn Mn Mn Ti Mn Mn Ti Mn Mn Ti Mn Mn Ti Mn Mn Ti Mn, ×1, 18.04, +12.9
Ti Mn Mn Mn Mn Ti Ti Mn Mn Mn Mn Ti Mn Ti Mn Mn Mn Ti, ×1, 18.17, +26.4
Mn Ti Mn Mn Mn Ti Ti Mn Mn Mn Ti Mn Mn Ti Mn Mn Mn Ti, ×1, 18.17, +25.3
Ti Ti Mn Mn Mn Mn Mn Ti Mn Mn Ti Mn Mn Ti Mn Mn Ti Mn, ×1, 18.04, +24.7
Mn Ti Mn Mn Ti Mn Ti Mn Mn Mn Mn Ti Mn Mn Mn Mn Ti Ti, ×1, 18.06, +25.1
Ti Mn Mn Mn Ti Mn Ti Mn Mn Mn Ti Mn Mn Mn Mn Mn Ti Ti, ×1, 18.03, +17.0

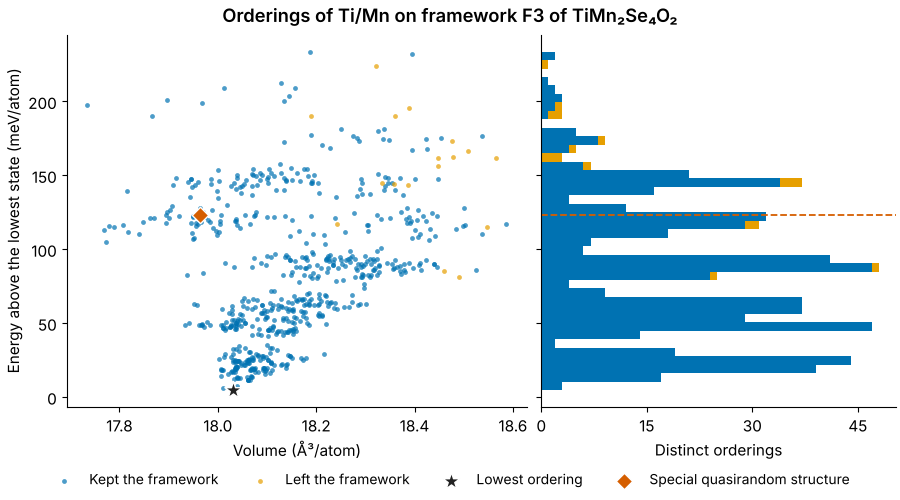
A sample of 643 orderings of Ti/Mn in the 54-atom cell of framework F3, weighted towards low energies, lies from +4.8 to +233.8 meV/atom once relaxed. The special quasirandom structure lies at +123.1. In 17 the atoms left the framework.
